# Isotope shifts of the vibrations: Cs5K5Rb6Tl5Au6Cl18F9, polymorph F1

The nominal charges in Cs5K5Rb6Tl5Au6Cl18F9 are Cs +1, K +1, Rb +1, Tl +1, Au +1, Cl -1 and F -1.

## Ordering F1-176 (P1)

It stands for 93% of the polymorph at 300 K. Its modes are its own, so what follows isn't averaged with other orderings.

The modes are from r²SCAN+rVV10, in our DFT code.

Changing an isotope changes the masses and leaves the force constants alone, so the shifts show which atoms each line belongs to. The dynamical matrix was built again from the force constants that were calculated for the vibrations at Γ, with each of the elements below in turn given another mass, and modes were paired by the overlap of their eigenvectors. A star marks a pair whose squared overlap is under 0.7, where the new mass mixes neighbouring modes and the shift means little. The masses are physical constants.

| Element | Usual mass (amu) | Substituted mass (amu) |
| --- | --- | --- |
| Rb | 85.468 | 86.909 |
| Cl | 35.450 | 36.966 |
| K | 39.098 | 40.962 |

| cm⁻¹ | Symmetry | Rb's share (%), and shift with ⁸⁷Rb (cm⁻¹) | Cl's share (%), and shift with ³⁷Cl (cm⁻¹) | K's share (%), and shift with ⁴¹K (cm⁻¹) |
| --- | --- | --- | --- | --- |
| 15.2 | A | 3, 0.00 | 14, -0.05 | 1, 0.00 |
| 16.2 | A | 9, -0.01 | 22, -0.07 | 1, 0.00 |
| 19.0 | A | 6, -0.01 | 21, -0.09 | 1, -0.01 |
| 20.3 | A | 5, -0.01 | 21, -0.09 | 1, -0.01 |
| 20.4 | A | 5, -0.01 | 13, -0.05 | 1, -0.01 |
| 23.1 | A | 8, -0.02 | 15, -0.07 | 1, -0.01 |
| 25.1 | A | 3, -0.01 | 15, -0.08 | 1, -0.01 |
| 25.5 | A | 9, -0.02 | 12, -0.07 | 2, -0.01 |
| 27.4 | A | 7, -0.02 | 9, -0.05 | 2, -0.01 |
| 27.6 | A | 6, -0.01 | 16, -0.10 | 5, -0.03 |
| 29.1 | A | 9, -0.02 | 13, -0.08 | 2, -0.01 |
| 29.4 | A | 6, -0.01 | 16, -0.10 | 2, -0.01 |
| 30.0 | A | 5, -0.01 | 13, -0.09 | 1, -0.01 |
| 30.2 | A | 6, -0.01 | 15, -0.10 | 1, 0.00 |
| 31.8 | A | 6, -0.02 | 9, -0.06 | 2, -0.01 |
| 32.4 | A | 5, -0.01 | 12, -0.08 | 2, -0.02 |
| 32.7 | A | 7, -0.02 | 7, -0.05 | 2, -0.02 |
| 33.6 | A | 14, -0.04 | 11, -0.08 | 2, -0.02 |
| 34.9 | A | 20, -0.06 | 13, -0.10 | 3, -0.02 |
| 35.1 | A | 9, -0.02 | 14, -0.10 | 3, -0.03 |
| 35.9 | A | 7, -0.02 | 8, -0.06 | 1, -0.01 |
| 37.2 | A | 13, -0.04 | 11, -0.08 | 3, -0.02 |
| 37.9 | A | 6, -0.02 | 9, -0.07 | 2, -0.01 |
| 39.1 | A | 12, -0.04 | 11, -0.09 | 1, -0.01 |
| 39.8 | A | 7, -0.02 | 10, -0.08 | 1, -0.01 |
| 40.8 | A | 18, -0.06 | 14, -0.12 | 1, -0.01 |
| 41.6 | A | 7, -0.02 | 8, -0.07 | 2, -0.03 |
| 41.8 | A | 15, -0.05 | 10, -0.09 | 2, -0.02 |
| 43.3 | A | 16, -0.06 | 13, -0.12 | 6, -0.06 |
| 43.6 | A | 11, -0.04 | 8, -0.07 | 2, -0.03 |
| 45.0 | A | 23, -0.09 | 16, -0.16 | 4, -0.05 |
| 45.7 | A | 15, -0.06 | 11, -0.11 | 3, -0.03 |
| 46.4 | A | 14, -0.05 | 6, -0.06 | 2, -0.02 |
| 47.6 | A | 16, -0.07 | 11, -0.11 | 4, -0.05 |
| 48.8 | A | 23, -0.10 | 9, -0.10 | 5, -0.06 |
| 49.2 | A | 19, -0.08 | 9, -0.09 | 2, -0.02 |
| 50.5 | A | 23, -0.10 | 13, -0.14 | 6, -0.07 |
| 51.0 | A | 25, -0.10 | 8, -0.09 | 4, -0.05 |
| 51.8 | A | 32, -0.14 | 12, -0.13 | 4, -0.05 |
| 53.0 | A | 27, -0.13 | 14, -0.16 | 2, -0.02 |
| 53.1 | A | 25, -0.11 | 8, -0.10 | 3, -0.04 |
| 55.0 | A | 38, -0.18 | 18, -0.21 | 2, -0.03 |
| 55.8 | A | 24, -0.11 | 12, -0.14 | 4, -0.05 |
| 57.0 | A | 31, -0.15 | 9, -0.11 | 5, -0.07 |
| 57.6 | A | 34, -0.16 | 10, -0.12 | 3, -0.03 |
| 58.3 | A | 33, -0.16 | 14, -0.18 | 3, -0.04 |
| 59.1 | A | 23, -0.11 | 15, -0.20 | 3, -0.05 |
| 60.1 | A | 25, -0.13 | 11, -0.15 | 4, -0.06 |
| 60.4 | A | 22, -0.11 | 19, -0.24 | 5, -0.07 |
| 63.6 | A | 20, -0.11 | 14, -0.20 | 3, -0.05 |
| 64.9 | A | 20, -0.11 | 14, -0.21 | 4, -0.06 |
| 65.3 | A | 27, -0.15 | 18, -0.25 | 2, -0.03 |
| 66.3 | A | 40, -0.22 | 17, -0.25 | 7, -0.11 |
| 67.8 | A | 20, -0.12 | 14, -0.21 | 6, -0.11 |
| 68.4 | A | 20, -0.11 | 26, -0.37 | 7, -0.11 |
| 70.2 | A | 43, -0.26 | 11, -0.17 | 3, -0.05 |
| 71.1 | A | 18, -0.11 | 30, -0.46 | 6, -0.11 |
| 72.6 | A | 41, -0.25 | 16, -0.25 | 9, -0.16 |
| 73.5 | A | 35, -0.21 | 17, -0.27 | 7, -0.12 |
| 74.5 | A | 17, -0.10 | 42, -0.67 | 20, -0.37 |
| 75.5 | A | 26, -0.16 | 48, -0.74 | 4, -0.06 |
| 77.2 | A | 17, -0.11 | 28, -0.47 | 15, -0.28 |
| 78.5 | A | 13, -0.09 | 39, -0.65 | 13, -0.26 |
| 80.1 | A | 23, -0.16 | 36, -0.61 | 20, -0.39 |
| 80.9 | A | 24, -0.16 | 38, -0.65 | 6, -0.10 |
| 82.7 | A | 14, -0.10 | 34, -0.65 | 8, -0.15 |
| 83.7 | A | 14, -0.09 | 40, -0.69 | 14, -0.28 |
| 85.2 | A | 16, -0.12 | 45, -0.77 | 13, -0.28 |
| 85.4 | A | 10, -0.07 | 48, -0.80 | 4, -0.09 |
| 87.3 | A | 30, -0.21 | 40, -0.73 | 16, -0.32 |
| 89.3 | A | 15, -0.11 | 45, -0.93 | 14, -0.29 |
| 90.3 | A | 12, -0.09 | 61, -1.02 | 8, -0.17 |
| 91.4 | A | 24, -0.18 | 46, -0.89 | 8, -0.16 |
| 93.1 | A | 20, -0.16 | 39, -0.75 | 19, -0.45 |
| 94.1 | A | 25, -0.20 | 45, -0.87 | 15, -0.33 |
| 94.5 | A | 21, -0.16 | 31, -0.60 | 20, -0.38 |
| 97.5 | A | 20, -0.16 | 51, -1.13 | 14, -0.39 |
| 98.6 | A | 19, -0.15 | 52, -1.07 | 18, -0.38 |
| 99.5 | A | 14, -0.11 | 69, -1.35 | 9, -0.21 |
| 101.6 | A | 21, -0.18 | 59, -1.19 | 8, -0.21 |
| 103.3 | A | 17, -0.15 | 58, -1.26 | 13, -0.33 |
| 104.5 | A | 6, -0.05 | 44, -1.03 | 27, -0.72 |
| 106.5 | A | 14, -0.12 | 53, -1.21 | 19, -0.49 |
| 108.8 | A | 14, -0.13 | 74, -1.67 | 3, -0.10 |
| 109.5 | A | 3, -0.03 | 47, -1.04 | 30, -0.67 |
| 110.5 | A | 13, -0.12 | 52, -1.17 | 16, -0.44 |
| 112.7 | A | 10, -0.09 | 72, -1.66 | 7, -0.28 |
| 113.7 | A | 7, -0.06 | 40, -0.93 | 28, -0.68 |
| 116.0 | A | 13, -0.12 | 41, -1.05 | 19, -0.55 |
| 116.9 | A | 10, -0.10 | 43, -1.36* | 22, -0.67 |
| 117.3 | A | 17, -0.17 | 62, -1.18* | 9, -0.15 |
| 118.9 | A | 13, -0.13 | 58, -1.43 | 10, -0.31 |
| 121.1 | A | 9, -0.09 | 57, -1.44 | 14, -0.43 |
| 121.7 | A | 5, -0.05 | 63, -1.71 | 9, -0.26 |
| 123.0 | A | 3, -0.03 | 43, -1.07* | 19, -0.43 |
| 123.7 | A | 8, -0.08 | 61, -1.52* | 14, -0.41 |
| 126.5 | A | 6, -0.06 | 48, -1.39 | 14, -0.42 |
| 126.8 | A | 8, -0.09 | 44, -1.21* | 15, -0.45 |
| 127.6 | A | 4, -0.04 | 77, -1.93* | 9, -0.28 |
| 129.7 | A | 5, -0.05 | 63, -1.65 | 10, -0.28 |
| 131.7 | A | 5, -0.06 | 64, -1.74 | 7, -0.25 |
| 132.8 | A | 5, -0.06 | 48, -1.30 | 27, -0.82 |
| 135.3 | A | 6, -0.07 | 59, -1.74 | 10, -0.35 |
| 136.5 | A | 8, -0.10 | 62, -1.74 | 9, -0.33 |
| 138.3 | A | 6, -0.06 | 68, -1.93 | 9, -0.30 |
| 140.0 | A | 5, -0.06 | 62, -1.83 | 11, -0.43 |
| 140.7 | A | 2, -0.03 | 55, -1.66 | 25, -0.79 |
| 141.6 | A | 2, -0.03 | 60, -1.83 | 12, -0.45 |
| 142.9 | A | 6, -0.07 | 57, -1.78 | 18, -0.59 |
| 143.5 | A | 5, -0.06 | 66, -1.91 | 7, -0.22 |
| 144.3 | A | 8, -0.10 | 71, -1.95 | 9, -0.23 |
| 146.4 | A | 5, -0.06 | 51, -1.55 | 29, -0.89 |
| 148.4 | A | 3, -0.04 | 65, -2.03 | 4, -0.15 |
| 149.8 | A | 8, -0.10 | 51, -1.67 | 16, -0.59 |
| 151.2 | A | 9, -0.11 | 52, -1.34* | 11, -0.21* |
| 151.3 | A | 6, -0.07 | 55, -1.79* | 20, -0.85* |
| 153.7 | A | 3, -0.04 | 62, -2.09 | 19, -0.76 |
| 154.9 | A | 3, -0.04 | 74, -2.28 | 8, -0.28 |
| 156.9 | A | 4, -0.06 | 59, -1.86 | 20, -0.70 |
| 157.6 | A | 5, -0.07 | 51, -1.79 | 17, -0.63 |
| 159.3 | A | 3, -0.04 | 25, -0.72 | 14, -0.48 |
| 161.4 | A | 8, -0.11 | 58, -1.85 | 11, -0.42 |
| 163.4 | A | 3, -0.04 | 27, -0.87 | 28, -1.10 |
| 165.3 | A | 10, -0.13 | 37, -1.10 | 38, -1.35 |
| 168.9 | A | 1, -0.01 | 19, -0.63 | 40, -1.48 |
| 172.3 | A | 2, -0.03 | 20, -0.66 | 19, -0.75 |
| 175.3 | A | 3, -0.05 | 18, -0.59 | 24, -0.97 |
| 176.6 | A | 2, -0.04 | 8, -0.26 | 21, -0.80 |
| 186.1 | A | 2, -0.03 | 18, -0.87 | 19, -0.91 |
| 189.2 | A | 1, -0.02 | 35, -1.16 | 38, -1.63* |
| 189.5 | A | 3, -0.04 | 5, -0.16 | 36, -1.39* |
| 193.7 | A | 4, -0.06 | 6, -0.21 | 20, -0.88 |
| 202.7 | A | 1, -0.01 | 3, -0.12 | 13, -0.65 |
| 205.8 | A | 0, -0.01 | 4, -0.17 | 22, -1.10 |
| 208.3 | A | 0, -0.01 | 3, -0.13 | 18, -0.67 |
| 221.8 | A | 3, -0.05 | 1, -0.05 | 9, -0.46 |
| 223.0 | A | 6, -0.10 | 1, -0.04 | 4, -0.16 |
| 228.8 | A | 1, -0.02 | 2, -0.09 | 21, -1.05 |
| 234.0 | A | 0, -0.01 | 2, -0.07 | 3, -0.16 |
| 242.8 | A | 0, 0.00 | 2, -0.12 | 1, -0.07 |
| 249.2 | A | 1, -0.02 | 2, -0.12 | 11, -0.61 |
| 267.6 | A | 1, -0.03 | 2, -0.12 | 2, -0.12 |
| 270.6 | A | 1, -0.02 | 1, -0.05 | 11, -0.65 |
| 274.8 | A | 0, -0.01 | 2, -0.12 | 12, -0.72 |
| 297.5 | A | 0, -0.01 | 15, -2.09 | 2, -0.15 |
| 303.1 | A | 1, -0.02 | 30, -2.80* | 2, -0.12 |
| 304.0 | A | 0, 0.00 | 89, -5.22* | 0, -0.03 |
| 305.6 | A | 0, 0.00 | 97, -5.68* | 0, -0.01 |
| 310.2 | A | 0, -0.01 | 80, -4.53 | 0, -0.03 |
| 313.6 | A | 0, 0.00 | 98, -6.30 | 0, -0.01 |
| 315.9 | A | 0, 0.00 | 88, -5.24 | 0, -0.02 |
| 324.8 | A | 0, 0.00 | 76, -5.14 | 0, 0.00 |
| 326.9 | A | 0, 0.00 | 75, -5.05 | 0, 0.00 |
| 329.7 | A | 0, 0.00 | 96, -6.55 | 0, 0.00 |
| 330.5 | A | 0, 0.00 | 76, -5.09 | 0, 0.00 |
| 335.8 | A | 0, 0.00 | 74, -5.12 | 0, 0.00 |
| 336.3 | A | 0, 0.00 | 76, -5.29 | 0, 0.00 |
| 349.2 | A | 0, 0.00 | 76, -5.49 | 0, 0.00 |
| 351.2 | A | 0, 0.00 | 3, -0.17 | 2, -0.13 |

For a small change of mass, or a mode that the element dominates, and unless the mode mixes with a near one of its own symmetry, a shift is close to ω[√(1 − s(1 − m/m′)) − 1], where m and m′ are the two masses and s is the element's share of the kinetic energy. That is exact for a diatomic molecule, and for any mode to first order in the change of mass. For the mode at 330 cm⁻¹ (A) with ³⁷Cl that is 329.7 × [√(1 − 0.956 × 0.0410) − 1] = -6.52 cm⁻¹, against -6.55 from the whole matrix. The shifts are harmonic, and leave out the change of volume and the disorder of a mixture of isotopes.

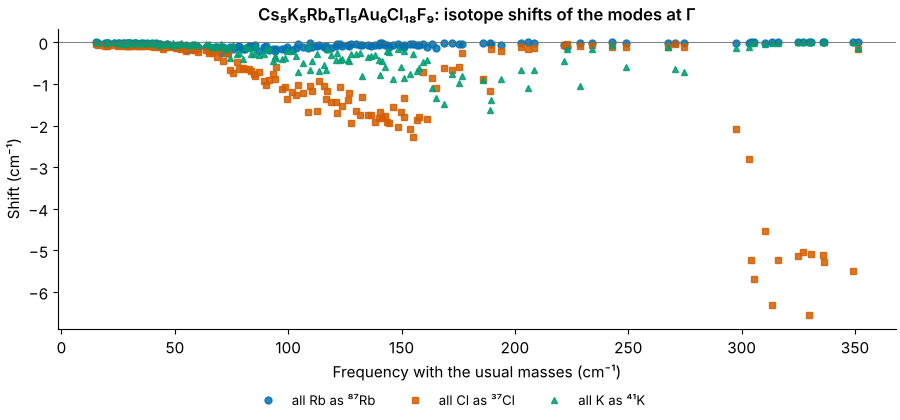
How far each real mode at Γ of ordering F1-176 (P1) moves when all atoms of one element are given another isotope's mass.
